# Adsorption of small molecules: Tl4Bi3Sb13, polymorph F2

Tl4Bi3Sb13 is treated as an alloy, with no charges.

## Set-up

The slabs are cut from F2-184, the ordering of polymorph F2 that stands for the most weight at 300 K, 58%. Its indices are those of the surface energies.

The adsorption energy is E = E_both − E_slab − E_molecule, which is negative where the molecule binds. It bears on how the crystal takes to air, and on its use as a sensor or a catalyst.

The face is (0 0 −1), on its best cut. It is the upper side of the (001) slab, whose other side differs and isn't searched. It is in a slab of 120 atoms whose surface cell is 8.79 by 11.43 Å at 101.1°, with one molecule in it. The sites are searched in PET-MAD, an open machine-learned potential trained on r²SCAN, with the D3 dispersion correction added. In each try the molecule is turned at random, lowered at a random place until it touches, and relaxed together with 16 of the slab's atoms. Those over 4 Å under the top are held. Water is also started split, as OH and H. A molecule counts as split if its own bonds have changed. After each try the molecule is taken away and the face relaxed again. If that lies over 0.05 eV under the clean face, the molecule has also set off a change of the face, and E_slab is the changed face's energy. A try doesn't count if it gains over 6 eV, if it only swaps an H with the slab, or if the molecule or a piece of it ends over 4.5 Å from the slab.

## The search

PET-MAD returned −504.1016 eV for the clean slab, and the following for the molecules alone.

| Molecule | Energy (eV) | Bonds (Å) |
| --- | --- | --- |
| H₂O | −15.3019 | O–H 0.96, O–H 0.96 |
| CO₂ | −24.7570 | C–O 1.16, C–O 1.16 |
| CO | −16.0395 | O–C 1.13 |
| NH₃ | −20.7768 | N–H 1.01, N–H 1.01, N–H 1.01 |

### H₂O

The contacts are the shortest distance from each of the molecule's elements to the slab, and name the molecule's atom first. The height is its mean above the face's outermost atom.

| Started | Ended | Energy (eV) | E_slab (eV) | Adsorption energy (eV) | Its bonds (Å) | Closest contacts (Å) | Height (Å) | Face's largest move (Å) | Counts |
| --- | --- | --- | --- | --- | --- | --- | --- | --- | --- |
| whole | whole | −519.6555 | −504.1016 | −0.252 | O–H 0.96, O–H 0.97 | H–Sb 2.88, O–Tl 3.11 | 2.24 | 0.09 | yes |
| split | whole | −519.6544 | −504.1016 | −0.251 | O–H 0.96, O–H 0.97 | H–Sb 2.95, O–Tl 3.10 | 2.24 | 0.14 | yes |
| whole | whole | −519.6455 | −504.1016 | −0.242 | O–H 0.96, O–H 0.97 | H–Sb 3.06, O–Tl 3.12 | 2.35 | 0.13 | yes |
| whole | whole | −519.6246 | −504.1016 | −0.221 | O–H 0.96, O–H 0.96 | O–Tl 3.14, H–Tl 3.45 | 2.21 | 0.15 | yes |
| whole | whole | −519.6144 | −504.1016 | −0.211 | O–H 0.96, O–H 0.97 | H–Tl 3.06, O–Tl 3.10 | 1.67 | 0.37 | yes |
| whole | whole | −519.6139 | −504.1016 | −0.210 | O–H 0.96, O–H 0.96 | O–Tl 2.91, H–Tl 3.14 | 2.29 | 0.14 | yes |
| whole | whole | −519.6135 | −504.1016 | −0.210 | O–H 0.96, O–H 0.97 | H–Tl 3.05, O–Tl 3.25 | 1.91 | 0.18 | yes |
| whole | whole | −519.6101 | −504.1016 | −0.207 | O–H 0.96, O–H 0.96 | H–Tl 3.00, O–Tl 3.39 | 1.83 | 0.17 | yes |
| whole | whole | −519.5888 | −504.1016 | −0.185 | O–H 0.96, O–H 0.97 | H–Tl 2.84, O–Tl 3.02 | 1.93 | 0.26 | yes |
| whole | whole | −519.5882 | −504.1016 | −0.185 | O–H 0.96, O–H 0.97 | H–Sb 3.12, O–Tl 3.26 | 2.39 | 0.20 | yes |
| whole | whole | −519.5754 | −504.1016 | −0.172 | O–H 0.96, O–H 0.96 | O–Tl 3.10, H–Tl 3.20 | 2.32 | 0.27 | yes |
| whole | whole | −519.5712 | −504.1016 | −0.168 | O–H 0.96, O–H 0.97 | H–Tl 3.00, O–Tl 3.15 | 2.31 | 0.22 | yes |
| whole | whole | −519.5007 | −504.1016 | −0.097 | O–H 0.96, O–H 0.96 | O–Tl 3.17, H–Tl 3.47 | 2.87 | 0.14 | yes |
| whole | whole | −519.4746 | −504.1016 | −0.071 | O–H 0.96, O–H 0.96 | O–Tl 3.08, H–Tl 3.40 | 2.93 | 0.17 | yes |
| whole | whole | −519.4711 | −504.1016 | −0.068 | O–H 0.96, O–H 0.96 | O–Tl 3.05, H–Tl 3.33 | 2.93 | 0.17 | yes |
| split | split | −518.8297 | −504.1016 | 0.574 | O–H 0.96 | H–Sb 1.74, O–Tl 2.46 | 0.65 | 0.56 | yes |
| split | split | −518.8295 | −504.1016 | 0.574 | O–H 0.96 | H–Sb 1.74, O–Tl 2.46 | 0.63 | 0.54 | yes |
| split | split | −518.6461 | −504.1016 | 0.757 | O–H 0.96 | H–Bi 1.90, O–Tl 2.41 | 0.08 | 0.81 | yes |
| split | split | −518.6239 | −504.1016 | 0.780 | O–H 0.97 | H–Bi 1.89, O–Tl 2.49 | −0.30 | 0.87 | yes |
| split | split | −518.6222 | −504.1016 | 0.781 | O–H 0.96 | H–Bi 1.88, O–Tl 2.45 | −0.25 | 1.41 | yes |
| split | split | −518.5951 | −504.1016 | 0.808 | O–H 0.96 | H–Bi 1.88, O–Tl 2.41 | 0.32 | 1.08 | yes |
| split | split | −518.4675 | −504.1016 | 0.936 | O–H 0.97 | H–Tl 1.82, O–Tl 2.50 | −0.32 | 1.05 | yes |
| split | split | −518.4388 | −504.1016 | 0.965 | O–H 0.96 | H–Bi 1.90, O–Tl 2.41 | 0.23 | 1.06 | yes |
| split | split | −518.3567 | −504.1016 | 1.047 | O–H 0.96 | H–Tl 1.79, O–Tl 2.42 | 0.97 | 0.48 | yes |
| split | split | −518.3019 | −504.1016 | 1.102 | O–H 0.97 | H–Tl 1.82, O–Tl 2.51 | 0.45 | 1.06 | yes |
| split | split | −518.2959 | −504.1016 | 1.108 | O–H 0.96 | H–Bi 1.88, O–Tl 2.32 | 0.90 | 0.54 | yes |
| split | split | −518.1907 | −504.1016 | 1.213 | O–H 0.97 | H–Tl 1.78, O–Tl 2.30 | 0.87 | 0.52 | yes |
| split | split | −517.9953 | −504.1016 | 1.408 | O–H 0.96 | H–Tl 1.93, O–Tl 2.30 | 1.36 | 0.67 | yes |

### CO₂

| Started | Ended | Energy (eV) | E_slab (eV) | Adsorption energy (eV) | Its bonds (Å) | Closest contacts (Å) | Height (Å) | Face's largest move (Å) | Counts |
| --- | --- | --- | --- | --- | --- | --- | --- | --- | --- |
| whole | whole | −529.1381 | −504.1016 | −0.279 | C–O 1.16, C–O 1.16 | C–Tl 3.77, O–Tl 3.78 | 2.92 | 0.12 | yes |
| whole | whole | −529.1379 | −504.1016 | −0.279 | C–O 1.16, C–O 1.16 | C–Tl 3.70, O–Tl 3.75 | 2.47 | 0.20 | yes |
| whole | whole | −529.1349 | −504.1016 | −0.276 | C–O 1.16, C–O 1.16 | O–Tl 3.40, C–Tl 3.96 | 2.91 | 0.07 | yes |
| whole | whole | −529.1300 | −504.1016 | −0.271 | C–O 1.16, C–O 1.16 | O–Tl 3.54, C–Tl 3.60 | 2.85 | 0.13 | yes |
| whole | whole | −529.1285 | −504.1016 | −0.270 | C–O 1.16, C–O 1.16 | C–Tl 3.53, O–Tl 3.61 | 2.46 | 0.37 | yes |
| whole | whole | −529.1125 | −504.1016 | −0.254 | C–O 1.16, C–O 1.16 | C–Tl 3.62, O–Tl 3.62 | 3.03 | 0.17 | yes |
| whole | whole | −529.1055 | −504.1016 | −0.247 | C–O 1.16, C–O 1.16 | C–Tl 3.58, O–Tl 3.61 | 2.75 | 0.23 | yes |
| whole | whole | −529.1021 | −504.1016 | −0.244 | C–O 1.16, C–O 1.16 | O–Tl 3.71, C–Tl 3.73 | 2.77 | 0.18 | yes |
| whole | whole | −529.1019 | −504.1016 | −0.243 | C–O 1.16, C–O 1.16 | O–Tl 3.70, C–Tl 3.91 | 2.95 | 0.14 | yes |
| whole | whole | −529.0830 | −504.1016 | −0.224 | C–O 1.16, C–O 1.16 | C–Tl 3.56, O–Tl 3.71 | 3.27 | 0.12 | yes |
| whole | whole | −529.0794 | −504.1016 | −0.221 | C–O 1.16, C–O 1.16 | C–Tl 3.48, O–Tl 3.59 | 3.22 | 0.16 | yes |
| whole | whole | −529.0772 | −504.1016 | −0.219 | C–O 1.16, C–O 1.16 | O–Tl 3.50, C–Tl 3.77 | 3.25 | 0.10 | yes |
| whole | whole | −529.0733 | −504.1016 | −0.215 | C–O 1.16, C–O 1.16 | O–Tl 4.04, C–Tl 4.20 | 3.99 | 0.06 | yes |
| whole | whole | −529.0655 | −504.1016 | −0.207 | C–O 1.16, C–O 1.16 | C–Tl 3.59, O–Tl 3.65 | 3.24 | 0.13 | yes |

### CO

| Started | Ended | Energy (eV) | E_slab (eV) | Adsorption energy (eV) | Its bonds (Å) | Closest contacts (Å) | Height (Å) | Face's largest move (Å) | Counts |
| --- | --- | --- | --- | --- | --- | --- | --- | --- | --- |
| whole | whole | −520.2910 | −504.1016 | −0.150 | O–C 1.13 | C–Tl 3.49, O–Tl 4.13 | 2.83 | 0.08 | yes |
| whole | whole | −520.2699 | −504.1016 | −0.129 | O–C 1.13 | C–Tl 3.58, O–Tl 3.94 | 2.53 | 0.13 | yes |
| whole | whole | −520.2659 | −504.1016 | −0.125 | O–C 1.13 | C–Tl 3.32, O–Tl 4.08 | 2.29 | 0.23 | yes |
| whole | whole | −520.2495 | −504.1016 | −0.108 | O–C 1.13 | C–Tl 3.40, O–Tl 3.70 | 2.86 | 0.10 | yes |
| whole | whole | −520.2430 | −504.1016 | −0.102 | O–C 1.13 | C–Tl 3.31, O–Tl 3.74 | 2.21 | 0.27 | yes |
| whole | whole | −520.2414 | −504.1016 | −0.100 | O–C 1.13 | C–Tl 3.52, O–Tl 3.68 | 2.95 | 0.10 | yes |
| whole | whole | −520.2355 | −504.1016 | −0.094 | O–C 1.13 | C–Tl 3.40, O–Tl 3.92 | 2.61 | 0.16 | yes |
| whole | whole | −520.2237 | −504.1016 | −0.083 | O–C 1.13 | C–Tl 3.59, O–Tl 3.89 | 3.16 | 0.10 | yes |
| whole | whole | −520.2225 | −504.1016 | −0.081 | O–C 1.13 | C–Tl 3.75, O–Tl 3.88 | 3.03 | 0.10 | yes |
| whole | whole | −520.2188 | −504.1016 | −0.078 | O–C 1.13 | C–Tl 3.53, O–Tl 3.72 | 3.02 | 0.09 | yes |
| whole | whole | −520.2174 | −504.1016 | −0.076 | O–C 1.13 | C–Tl 3.60, O–Tl 4.02 | 2.65 | 0.15 | yes |
| whole | whole | −520.2038 | −504.1016 | −0.063 | O–C 1.13 | C–Tl 3.47, O–Tl 3.96 | 3.21 | 0.09 | yes |
| whole | whole | −520.1990 | −504.1016 | −0.058 | O–C 1.13 | C–Tl 3.54, O–Tl 3.81 | 3.02 | 0.18 | yes |
| whole | whole | −520.1852 | −504.1016 | −0.044 | O–C 1.13 | C–Tl 3.39, O–Tl 3.77 | 2.72 | 0.24 | yes |

### NH₃

| Started | Ended | Energy (eV) | E_slab (eV) | Adsorption energy (eV) | Its bonds (Å) | Closest contacts (Å) | Height (Å) | Face's largest move (Å) | Counts |
| --- | --- | --- | --- | --- | --- | --- | --- | --- | --- |
| whole | whole | −525.1938 | −504.1016 | −0.315 | N–H 1.01, N–H 1.01, N–H 1.01 | N–Tl 2.92, H–Tl 3.03 | 2.08 | 0.22 | yes |
| whole | whole | −525.1597 | −504.1016 | −0.281 | N–H 1.01, N–H 1.01, N–H 1.01 | N–Tl 2.86, H–Tl 3.23 | 2.54 | 0.19 | yes |
| whole | whole | −525.1586 | −504.1016 | −0.280 | N–H 1.01, N–H 1.01, N–H 1.01 | N–Tl 2.79, H–Tl 3.18 | 2.58 | 0.13 | yes |
| whole | whole | −525.1369 | −504.1016 | −0.259 | N–H 1.01, N–H 1.01, N–H 1.01 | N–Tl 2.95, H–Tl 3.07 | 2.33 | 0.25 | yes |
| whole | whole | −525.0764 | −504.1016 | −0.198 | N–H 1.01, N–H 1.01, N–H 1.01 | H–Tl 3.23, N–Tl 3.28 | 2.07 | 0.26 | yes |
| whole | whole | −525.0720 | −504.1016 | −0.194 | N–H 1.01, N–H 1.01, N–H 1.01 | N–Tl 3.01, H–Tl 3.37 | 2.57 | 0.10 | yes |
| whole | whole | −525.0606 | −504.1016 | −0.182 | N–H 1.01, N–H 1.01, N–H 1.01 | H–Tl 2.96, N–Tl 3.02 | 2.60 | 0.15 | yes |
| whole | whole | −525.0384 | −504.1016 | −0.160 | N–H 1.01, N–H 1.01, N–H 1.01 | N–Tl 2.94, H–Tl 3.40 | 2.82 | 0.15 | yes |
| whole | whole | −525.0094 | −504.1016 | −0.131 | N–H 1.01, N–H 1.01, N–H 1.01 | H–Tl 3.01, N–Tl 3.89 | 2.31 | 0.13 | yes |
| whole | whole | −525.0075 | −504.1016 | −0.129 | N–H 1.01, N–H 1.01, N–H 1.01 | H–Tl 3.06, N–Tl 3.60 | 2.23 | 0.25 | yes |
| whole | whole | −525.0063 | −504.1016 | −0.128 | N–H 1.01, N–H 1.01, N–H 1.01 | H–Tl 3.00, N–Tl 3.88 | 2.25 | 0.17 | yes |
| whole | whole | −525.0032 | −504.1016 | −0.125 | N–H 1.01, N–H 1.01, N–H 1.01 | N–Tl 3.07, H–Tl 3.49 | 3.10 | 0.13 | yes |
| whole | whole | −524.9332 | −504.1016 | −0.055 | N–H 1.01, N–H 1.01, N–H 1.01 | H–Tl 3.20, N–Tl 3.65 | 2.73 | 0.23 | yes |
| whole | whole | −524.9075 | −504.1016 | −0.029 | N–H 1.01, N–H 1.01, N–H 1.01 | H–Tl 2.82, N–Tl 3.68 | 2.75 | 0.33 | yes |

For the most strongly bound try, NH₃, E = −525.1938 − (−504.1016) − (−20.7768) = −0.315 eV. The whole search took 8 minutes on a machine with 60 CPU cores.

## Result

| Molecule | PET-MAD (eV) | Closest contacts (Å) |
| --- | --- | --- |
| NH₃ | −0.32 | N–Tl 2.92, H–Tl 3.03 |
| CO₂ | −0.28 | C–Tl 3.77, O–Tl 3.78 |
| H₂O | −0.25 | H–Sb 2.88, O–Tl 3.11 |
| CO | −0.15 | C–Tl 3.49, O–Tl 4.13 |
| H₂O, split | 0.57 | H–Sb 1.74, O–Tl 2.46 |

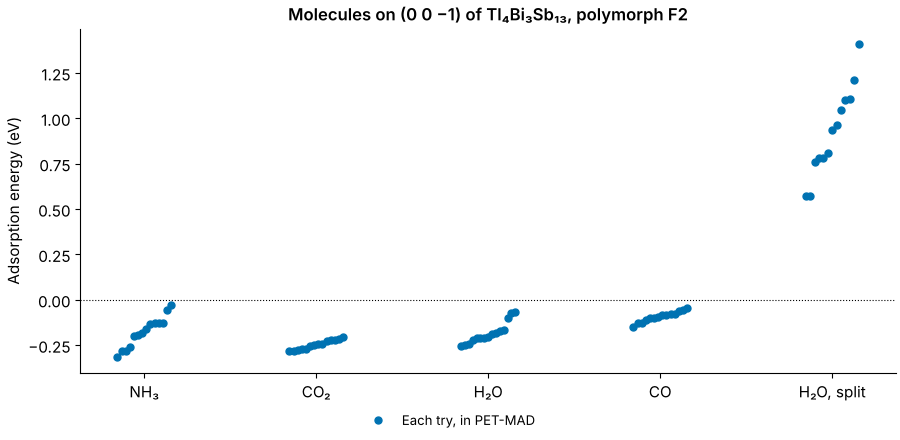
The adsorption energy at the end of each try that counts. Below zero the molecule is bound.

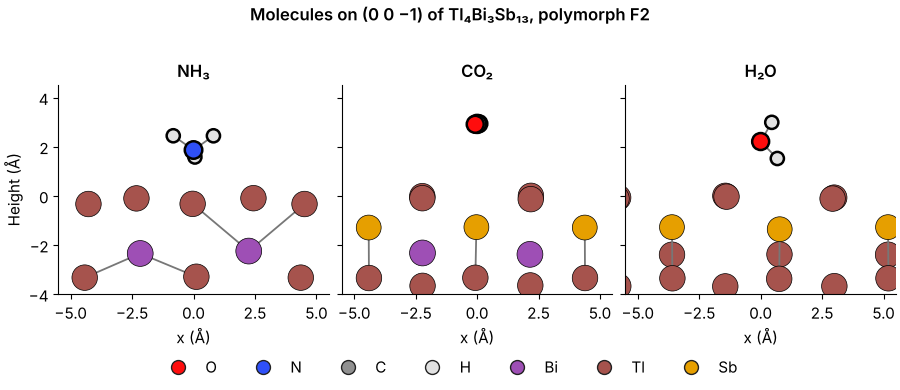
The geometries of the most strongly bound molecules in PET-MAD, seen along y, with a slice of the slab 7.2 Å deep. The molecule's atoms have heavy outlines and are drawn in front, and heights are from the face's outermost atom, which can lie outside the slice.

## Limits

These are static energies at 0 K for one molecule in each cell, with no zero-point energy or entropy. No barrier to splitting was calculated, and a search from random starts can miss the lowest site. Molecules with a spin, such as O₂, were left out, as PET-MAD has none. CO₂ was only started straight, and its lowest try stayed nearly so. Bent and bonded to the face, it might bind far more strongly. Spin–orbit coupling is left out, though it is strong in Tl and Bi. No try has a value in DFT, so these have no error bar.

## Warnings and later runs

These are from the report's output for this calculation, and apply here too.

PET-MAD usually overbinds CO₂. On other faces, DFT bound it more weakly in 95% of 257 checks, by a median of 0.15 eV, or 28%.
